# Isotope shifts of the vibrations: MnVFeCl8, polymorph F3

The nominal charges in MnVFeCl8 are Mn +2, V +4, Fe +2 and Cl -1.

## Ordering F3-11 (P1)

It stands for 64% of the polymorph at 300 K. Its modes are its own, so what follows isn't averaged with other orderings.

The modes are from r²SCAN+rVV10 with a Hubbard U of 3.98 eV on Fe, 2.82 eV on Mn and 4.14 eV on V, in our DFT code. The log of the vibrations tells of the spins and the U.

Changing an isotope changes the masses and leaves the force constants alone, so the shifts show which atoms each line belongs to. The dynamical matrix was built again from the force constants that were calculated for the vibrations at Γ, with each of the elements below in turn given another mass, and modes were paired by the overlap of their eigenvectors. A star marks a pair whose squared overlap is under 0.7, where the new mass mixes neighbouring modes and the shift means little. The masses are physical constants.

| Element | Usual mass (amu) | Substituted mass (amu) |
| --- | --- | --- |
| Cl | 35.450 | 36.966 |
| Fe | 55.845 | 56.935 |

| cm⁻¹ | Symmetry | Cl's share (%), and shift with ³⁷Cl (cm⁻¹) | Fe's share (%), and shift with ⁵⁷Fe (cm⁻¹) |
| --- | --- | --- | --- |
| 41.8 | A | 65, -0.57 | 12, -0.05 |
| 44.2 | A | 61, -0.57 | 13, -0.05 |
| 47.4 | A | 57, -0.57 | 3, -0.02 |
| 47.9 | A | 66, -0.66 | 12, -0.06 |
| 49.1 | A | 61, -0.63 | 6, -0.03 |
| 61.3 | A | 70, -0.90 | 15, -0.09 |
| 61.9 | A | 67, -0.87 | 12, -0.07 |
| 64.8 | A | 57, -0.78 | 13, -0.08 |
| 65.9 | A | 57, -0.79 | 14, -0.09 |
| 68.5 | A | 62, -0.90 | 13, -0.09 |
| 72.3 | A | 44, -0.67 | 5, -0.04 |
| 72.9 | A | 50, -0.77 | 21, -0.15 |
| 75.8 | A | 55, -0.88 | 9, -0.06 |
| 79.9 | A | 69, -1.17 | 26, -0.20 |
| 83.8 | A | 77, -1.34 | 4, -0.03 |
| 88.1 | A | 57, -1.07 | 18, -0.15 |
| 93.9 | A | 82, -1.64 | 4, -0.04 |
| 95.3 | A | 69, -1.35 | 7, -0.07 |
| 96.4 | A | 76, -1.55 | 4, -0.04 |
| 97.2 | A | 86, -1.71 | 5, -0.05 |
| 99.2 | A | 92, -1.91 | 1, -0.01 |
| 101.8 | A | 69, -1.50 | 6, -0.06 |
| 102.9 | A | 69, -1.53 | 15, -0.17 |
| 103.3 | A | 65, -1.36 | 7, -0.06 |
| 105.2 | A | 79, -1.72 | 13, -0.13 |
| 106.0 | A | 72, -1.61 | 6, -0.07 |
| 108.1 | A | 70, -1.58 | 8, -0.09 |
| 109.6 | A | 61, -1.41 | 15, -0.17 |
| 111.1 | A | 72, -1.68 | 11, -0.12 |
| 112.6 | A | 70, -1.68 | 11, -0.12 |
| 112.9 | A | 69, -1.59 | 16, -0.17 |
| 115.1 | A | 78, -1.85 | 5, -0.06 |
| 117.6 | A | 63, -1.54 | 14, -0.15 |
| 122.7 | A | 78, -1.99 | 6, -0.08 |
| 123.6 | A | 76, -1.98 | 9, -0.11 |
| 124.3 | A | 81, -2.09 | 7, -0.09 |
| 126.0 | A | 78, -2.13 | 7, -0.09 |
| 126.4 | A | 71, -1.89 | 10, -0.11 |
| 126.7 | A | 77, -1.93 | 7, -0.09 |
| 130.7 | A | 84, -2.28 | 5, -0.06 |
| 133.8 | A | 66, -1.88 | 4, -0.06 |
| 134.7 | A | 77, -2.12 | 9, -0.12 |
| 138.5 | A | 76, -2.21 | 7, -0.09 |
| 144.3 | A | 86, -2.58 | 4, -0.06 |
| 145.5 | A | 74, -2.27 | 9, -0.12 |
| 147.6 | A | 81, -2.49 | 7, -0.10 |
| 148.2 | A | 77, -2.37 | 7, -0.10 |
| 149.7 | A | 69, -2.12 | 8, -0.11 |
| 151.4 | A | 59, -1.86 | 6, -0.09 |
| 157.3 | A | 73, -2.40 | 14, -0.22 |
| 158.6 | A | 77, -2.55 | 5, -0.09 |
| 159.1 | A | 75, -2.50 | 17, -0.26 |
| 163.7 | A | 81, -2.78 | 11, -0.18 |
| 164.6 | A | 79, -2.71 | 9, -0.14 |
| 165.9 | A | 78, -2.69 | 11, -0.18 |
| 167.0 | A | 74, -2.57 | 18, -0.29 |
| 168.0 | A | 69, -2.43 | 10, -0.16 |
| 170.6 | A | 80, -2.82* | 9, -0.15 |
| 170.7 | A | 83, -2.98* | 9, -0.15 |
| 173.2 | A | 84, -3.03 | 4, -0.06 |
| 177.2 | A | 61, -2.28 | 24, -0.41 |
| 179.9 | A | 88, -3.28 | 8, -0.13 |
| 180.6 | A | 78, -2.87 | 6, -0.10 |
| 182.2 | A | 78, -2.95 | 4, -0.06 |
| 186.0 | A | 74, -2.93 | 12, -0.21 |
| 188.5 | A | 72, -2.81 | 13, -0.23 |
| 193.0 | A | 93, -3.67 | 2, -0.03 |
| 197.4 | A | 94, -3.84 | 1, -0.01 |
| 199.3 | A | 90, -3.70 | 6, -0.12 |
| 202.5 | A | 94, -3.97 | 1, -0.03 |
| 203.2 | A | 94, -3.97 | 1, -0.03 |
| 205.0 | A | 87, -3.71 | 3, -0.06 |
| 208.1 | A | 90, -3.91 | 3, -0.07 |
| 209.5 | A | 91, -3.98 | 2, -0.05 |
| 214.1 | A | 89, -3.96 | 2, -0.03 |
| 217.8 | A | 86, -3.91 | 2, -0.05 |
| 218.5 | A | 87, -3.95 | 4, -0.09 |
| 220.0 | A | 88, -4.04 | 1, -0.02 |
| 221.9 | A | 90, -4.14 | 1, -0.02 |
| 222.7 | A | 89, -4.11 | 3, -0.06 |
| 224.3 | A | 86, -4.02 | 1, -0.02 |
| 226.7 | A | 91, -4.30 | 2, -0.05 |
| 228.8 | A | 86, -4.09 | 6, -0.14 |
| 230.4 | A | 81, -3.87 | 1, -0.01 |
| 232.5 | A | 89, -4.27 | 4, -0.10 |
| 233.5 | A | 91, -4.38 | 1, -0.03 |
| 234.6 | A | 86, -4.19 | 2, -0.05 |
| 237.5 | A | 84, -4.07 | 5, -0.10 |
| 239.7 | A | 78, -3.89 | 7, -0.17 |
| 240.8 | A | 77, -3.78 | 1, -0.02 |
| 243.5 | A | 78, -3.92 | 8, -0.19 |
| 247.9 | A | 80, -4.07 | 11, -0.27 |
| 252.4 | A | 74, -3.84 | 15, -0.38 |
| 252.9 | A | 71, -3.70 | 6, -0.15 |
| 254.1 | A | 71, -3.71 | 13, -0.30 |
| 255.0 | A | 80, -4.21 | 1, -0.02 |
| 256.4 | A | 77, -4.05 | 2, -0.04 |
| 260.6 | A | 68, -3.68 | 7, -0.17 |
| 263.1 | A | 79, -4.20 | 1, -0.02 |
| 271.4 | A | 83, -4.70 | 7, -0.18 |
| 273.0 | A | 70, -3.90 | 26, -0.67 |
| 273.3 | A | 79, -4.66 | 3, -0.08 |
| 275.6 | A | 83, -4.89 | 13, -0.37 |
| 277.6 | A | 92, -5.36 | 2, -0.05 |
| 278.5 | A | 73, -4.09 | 23, -0.59 |
| 280.4 | A | 93, -5.42 | 2, -0.05 |
| 281.8 | A | 96, -5.58 | 1, -0.03 |
| 282.9 | A | 92, -5.54* | 3, -0.10 |
| 283.2 | A | 94, -5.47* | 1, -0.03 |
| 286.6 | A | 71, -4.04 | 13, -0.35 |
| 288.2 | A | 68, -3.92 | 10, -0.27 |
| 292.1 | A | 70, -4.15 | 15, -0.44 |
| 296.5 | A | 71, -4.29 | 12, -0.35 |
| 301.7 | A | 54, -3.33 | 27, -0.82 |
| 303.6 | A | 52, -3.26 | 19, -0.53 |
| 307.2 | A | 56, -3.52 | 35, -1.03 |
| 310.0 | A | 55, -3.51 | 29, -0.87 |
| 312.5 | A | 51, -3.22 | 25, -0.73 |
| 318.6 | A | 50, -3.29 | 43, -1.32 |
| 319.3 | A | 45, -2.91 | 22, -0.66 |
| 328.2 | A | 47, -3.12 | 24, -0.76 |
| 332.7 | A | 44, -3.01 | 8, -0.25 |
| 333.8 | A | 44, -3.02 | 7, -0.19 |
| 339.6 | A | 44, -3.05 | 7, -0.21 |
| 343.2 | A | 41, -2.89 | 4, -0.12 |
| 345.3 | A | 43, -3.04 | 6, -0.18 |
| 350.4 | A | 41, -2.97 | 6, -0.20 |
| 355.7 | A | 41, -2.97 | 1, -0.04 |
| 358.3 | A | 42, -3.09 | 2, -0.08 |

For a small change of mass, or a mode that the element dominates, and unless the mode mixes with a near one of its own symmetry, a shift is close to ω[√(1 − s(1 − m/m′)) − 1], where m and m′ are the two masses and s is the element's share of the kinetic energy. That is exact for a diatomic molecule, and for any mode to first order in the change of mass. For the mode at 282 cm⁻¹ (A) with ³⁷Cl that is 281.8 × [√(1 − 0.955 × 0.0410) − 1] = -5.57 cm⁻¹, against -5.58 from the whole matrix. The shifts are harmonic, and leave out the change of volume and the disorder of a mixture of isotopes.

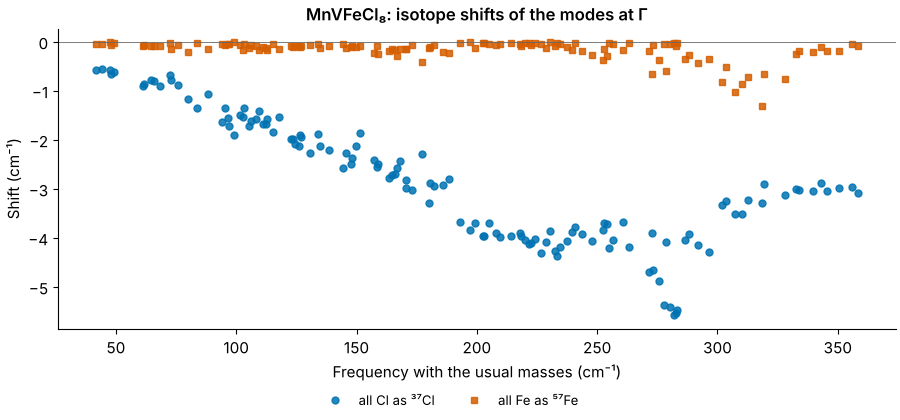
How far each real mode at Γ of ordering F3-11 (P1) moves when all atoms of one element are given another isotope's mass.

## Ordering F3-1 (P-1)

It stands for 36% of the polymorph at 300 K. Its modes are its own, so what follows isn't averaged with other orderings.

The modes are from r²SCAN+rVV10 with a Hubbard U of 3.98 eV on Fe, 2.82 eV on Mn and 4.14 eV on V, in our DFT code. The log of the vibrations tells of the spins and the U.

Changing an isotope changes the masses and leaves the force constants alone, so the shifts show which atoms each line belongs to. The dynamical matrix was built again from the force constants that were calculated for the vibrations at Γ, with each of the elements below in turn given another mass, and modes were paired by the overlap of their eigenvectors. A star marks a pair whose squared overlap is under 0.7, where the new mass mixes neighbouring modes and the shift means little. The masses are physical constants.

| Element | Usual mass (amu) | Substituted mass (amu) |
| --- | --- | --- |
| Cl | 35.450 | 36.966 |
| Fe | 55.845 | 56.935 |

| cm⁻¹ | Symmetry | Cl's share (%), and shift with ³⁷Cl (cm⁻¹) | Fe's share (%), and shift with ⁵⁷Fe (cm⁻¹) |
| --- | --- | --- | --- |
| 42.5 | Au | 66, -0.59 | 18, -0.08 |
| 44.5 | Au | 59, -0.55 | 20, -0.09 |
| 49.2 | Ag | 67, -0.69 | 4, -0.02 |
| 70.4 | Ag | 64, -0.95 | 1, 0.00 |
| 72.8 | Ag | 46, -0.70 | 2, -0.02 |
| 90.5 | Au | 65, -1.23 | 10, -0.09 |
| 95.0 | Au | 59, -1.18 | 18, -0.17 |
| 95.4 | Ag | 91, -1.82 | 2, -0.02 |
| 102.1 | Au | 96, -2.04 | 1, -0.01 |
| 103.0 | Ag | 91, -1.98 | 5, -0.06 |
| 103.3 | Ag | 56, -1.23 | 0, 0.00 |
| 106.2 | Ag | 65, -1.44 | 32, -0.34 |
| 110.0 | Ag | 52, -1.18 | 25, -0.25 |
| 115.6 | Au | 74, -1.79 | 4, -0.04 |
| 118.1 | Ag | 65, -1.62 | 16, -0.18 |
| 123.6 | Ag | 85, -2.14 | 1, -0.01 |
| 123.6 | Au | 74, -1.91 | 6, -0.08 |
| 129.2 | Au | 85, -2.29 | 6, -0.07 |
| 138.3 | Au | 68, -2.00 | 0, 0.00 |
| 145.1 | Ag | 92, -2.78 | 3, -0.04 |
| 146.0 | Ag | 81, -2.46 | 6, -0.09 |
| 147.9 | Au | 63, -1.93 | 23, -0.33 |
| 153.4 | Ag | 57, -1.84 | 5, -0.07 |
| 160.6 | Au | 88, -2.94 | 10, -0.15 |
| 165.2 | Ag | 55, -1.91 | 30, -0.48 |
| 166.2 | Au | 73, -2.53 | 2, -0.04 |
| 172.7 | Ag | 66, -2.41 | 18, -0.32 |
| 172.8 | Au | 70, -2.58 | 4, -0.07 |
| 178.6 | Ag | 61, -2.26 | 34, -0.58 |
| 180.5 | Au | 88, -3.26 | 1, -0.01 |
| 183.8 | Ag | 86, -3.22 | 8, -0.13 |
| 189.5 | Ag | 99, -3.90 | 0, 0.00 |
| 200.5 | Ag | 96, -4.00 | 1, -0.02 |
| 200.6 | Au | 96, -3.99 | 2, -0.05 |
| 208.0 | Au | 84, -3.63 | 0, -0.01 |
| 214.0 | Au | 91, -4.04 | 2, -0.04 |
| 215.8 | Ag | 87, -3.88 | 2, -0.05 |
| 219.7 | Au | 86, -3.94 | 5, -0.11 |
| 220.8 | Ag | 91, -4.15 | 2, -0.04 |
| 231.7 | Ag | 79, -3.79 | 0, 0.00 |
| 232.9 | Au | 75, -3.66 | 13, -0.30 |
| 234.1 | Ag | 95, -4.61 | 1, -0.01 |
| 235.5 | Au | 88, -4.21 | 3, -0.07 |
| 242.1 | Au | 78, -3.88 | 5, -0.12 |
| 247.6 | Ag | 80, -4.07 | 20, -0.46 |
| 248.6 | Au | 80, -4.07 | 4, -0.08 |
| 255.1 | Au | 73, -3.84 | 9, -0.22 |
| 256.5 | Ag | 67, -3.53 | 1, -0.03 |
| 262.8 | Ag | 80, -4.32 | 1, -0.03 |
| 277.2 | Au | 89, -5.19 | 1, -0.03 |
| 279.9 | Au | 92, -5.41 | 6, -0.18 |
| 281.1 | Ag | 96, -5.61 | 3, -0.09 |
| 284.0 | Ag | 98, -5.78 | 0, -0.01 |
| 291.2 | Au | 63, -3.69 | 29, -0.81 |
| 296.7 | Au | 53, -3.19 | 16, -0.47 |
| 298.9 | Ag | 64, -3.90 | 33, -0.93 |
| 306.0 | Ag | 59, -3.73 | 18, -0.54 |
| 321.4 | Ag | 44, -2.87 | 24, -0.71 |
| 325.7 | Au | 42, -2.84 | 26, -0.81 |
| 333.5 | Au | 45, -3.05 | 11, -0.33 |
| 335.6 | Ag | 43, -2.96 | 2, -0.06 |
| 343.5 | Au | 43, -3.03 | 7, -0.21 |
| 353.6 | Ag | 43, -3.08 | 1, -0.04 |

For a small change of mass, or a mode that the element dominates, and unless the mode mixes with a near one of its own symmetry, a shift is close to ω[√(1 − s(1 − m/m′)) − 1], where m and m′ are the two masses and s is the element's share of the kinetic energy. That is exact for a diatomic molecule, and for any mode to first order in the change of mass. For the mode at 284 cm⁻¹ (Ag) with ³⁷Cl that is 284.0 × [√(1 − 0.982 × 0.0410) − 1] = -5.78 cm⁻¹, against -5.78 from the whole matrix. The shifts are harmonic, and leave out the change of volume and the disorder of a mixture of isotopes.

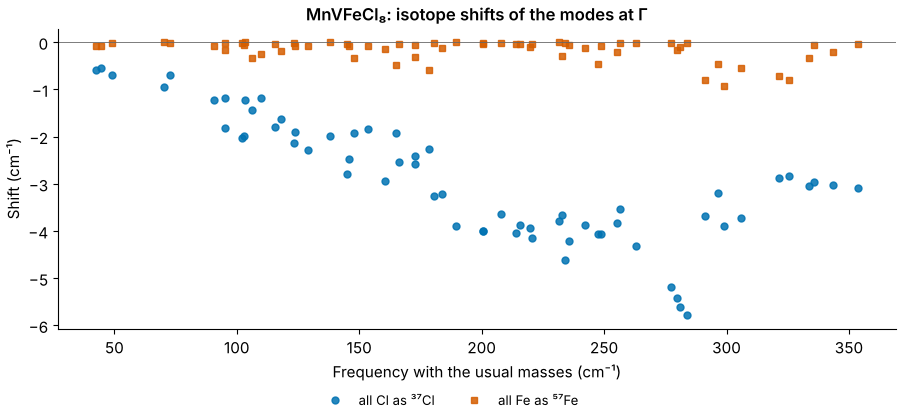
How far each real mode at Γ of ordering F3-1 (P-1) moves when all atoms of one element are given another isotope's mass.
